# Thermoelectric transport: Zr2Ti2Mn3Fe2Sn3F44, polymorph F1

The bands are VASP's, in r²SCAN, with a Hubbard U where the polymorph has one.

The nominal charges in Zr2Ti2Mn3Fe2Sn3F44 are Zr +4, Ti +4, Mn +4, Fe +2, Sn +4 and F -1.

## Thermoelectric transport in Zr2Ti2Mn3Fe2Sn3F44 (F1)

The values are those of one ordering, F1-1, which stands for 21% of the polymorph at 300 K. The other orderings are left out, and so is the scattering by disorder. The bands, and any rates of scattering, are those of the calculation of the carriers.

### From the bands alone

The Seebeck coefficient S is the mean entropy that a carrier takes with it, over its charge. It depends on how the time between collisions changes with energy, and not on its size, so with few carriers, all of one kind, the bands nearly settle it. Rigid bands are filled to each doping. Two simple models show how much it hangs on the scattering: one time for all carriers, and a rate in proportion to the density of states, as sound waves give. σ/τ is the conductivity for each second of that one time. A mean S is tr(σS)/tr σ, in which each direction counts by its conductivity, so off-diagonal terms can put it outside the three entries shown. The second model's rate can turn the sign of S, which is that model's doing and no prediction. Where heat excites about as many carriers as the doping gives, electrons and holes cancel in S, which then hangs on the gap and on the ratio of their times.

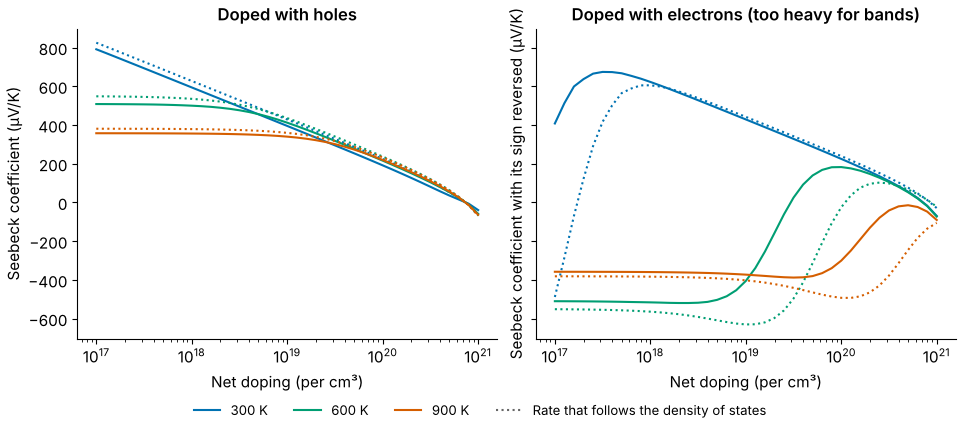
The Seebeck coefficient of Zr2Ti2Mn3Fe2Sn3F44 (F1) from its bands alone, for grains side by side. Solid lines give every carrier the same time between collisions, and dotted ones a rate of scattering in proportion to the density of states. Where the carriers are too heavy for bands, the values are only formal.

With holes, BoltzTraP2's sums give the following, with S in μV/K:

| T (K) | Net doping per cm³ | Fermi level into the band (eV) | S xx | S yy | S zz | Mean S | Mean S in the second model | σ/τ (S/(m s)) |
| --- | --- | --- | --- | --- | --- | --- | --- | --- |
| 300 | 10¹⁷ | −0.195 | +794 | +720 | +659 | +791 | +825 | 9.93×10¹⁴ |
| 300 | 3×10¹⁷ | −0.167 | +700 | +638 | +617 | +698 | +731 | 2.95×10¹⁵ |
| 300 | 10¹⁸ | −0.136 | +596 | +536 | +520 | +594 | +628 | 9.84×10¹⁵ |
| 300 | 3×10¹⁸ | −0.107 | +501 | +441 | +425 | +499 | +533 | 2.95×10¹⁶ |
| 300 | 10¹⁹ | −0.076 | +397 | +337 | +321 | +395 | +429 | 9.82×10¹⁶ |
| 300 | 3×10¹⁹ | −0.046 | +301 | +241 | +225 | +299 | +333 | 2.93×10¹⁷ |
| 300 | 10²⁰ | −0.008 | +193 | +134 | +115 | +192 | +225 | 9.64×10¹⁷ |
| 300 | 3×10²⁰ | +0.043 | +87 | +40 | +2 | +86 | +114 | 2.74×10¹⁸ |
| 300 | 10²¹ | +0.246 | −42 | +36 | +34 | −39 | −57 | 4.07×10¹⁸ |
| 600 | 10¹⁷ | −0.243 | +524 | +87 | −313 | +508 | +548 | 2.53×10¹⁶ |
| 600 | 3×10¹⁷ | −0.241 | +522 | +103 | −302 | +507 | +546 | 2.62×10¹⁶ |
| 600 | 10¹⁸ | −0.235 | +512 | +149 | −266 | +500 | +535 | 2.96×10¹⁶ |
| 600 | 3×10¹⁸ | −0.217 | +484 | +251 | −141 | +478 | +507 | 4.11×10¹⁶ |
| 600 | 10¹⁹ | −0.173 | +414 | +336 | +152 | +412 | +436 | 9.38×10¹⁶ |
| 600 | 3×10¹⁹ | −0.118 | +324 | +285 | +227 | +323 | +345 | 2.63×10¹⁷ |
| 600 | 10²⁰ | −0.048 | +217 | +188 | +145 | +216 | +237 | 8.55×10¹⁷ |
| 600 | 3×10²⁰ | +0.035 | +110 | +99 | +39 | +110 | +126 | 2.39×10¹⁸ |
| 600 | 10²¹ | +0.247 | −61 | +7 | +138 | −59 | −68 | 3.44×10¹⁸ |
| 900 | 10¹⁷ | −0.234 | +366 | +95 | −195 | +358 | +381 | 1.50×10¹⁷ |
| 900 | 3×10¹⁷ | −0.234 | +366 | +96 | −194 | +357 | +380 | 1.51×10¹⁷ |
| 900 | 10¹⁸ | −0.233 | +364 | +101 | −190 | +356 | +379 | 1.53×10¹⁷ |
| 900 | 3×10¹⁸ | −0.229 | +360 | +113 | −180 | +353 | +375 | 1.61×10¹⁷ |
| 900 | 10¹⁹ | −0.214 | +345 | +150 | −141 | +340 | +360 | 1.91×10¹⁷ |
| 900 | 3×10¹⁹ | −0.178 | +306 | +209 | −14 | +304 | +320 | 2.98×10¹⁷ |
| 900 | 10²⁰ | −0.095 | +220 | +202 | +177 | +220 | +233 | 7.60×10¹⁷ |
| 900 | 3×10²⁰ | +0.016 | +115 | +124 | +221 | +115 | +125 | 2.02×10¹⁸ |
| 900 | 10²¹ | +0.257 | −65 | −12 | +525 | −64 | −68 | 2.81×10¹⁸ |

With four different tenths of the k-points left out of the fit, the mean S at 300 K and 10¹⁹ holes per cm³ is +395.3, +395.3, +395.3 and +395.3.

With electrons, which are too heavy for band transport, so that these are formal values, BoltzTraP2's sums give the following, with S in μV/K:

| T (K) | Net doping per cm³ | Fermi level into the band (eV) | S xx | S yy | S zz | Mean S | Mean S in the second model | σ/τ (S/(m s)) |
| --- | --- | --- | --- | --- | --- | --- | --- | --- |
| 300 | 10¹⁷ | −0.234 | +545 | −791 | −817 | −408 | +488 | 4.19×10¹³ |
| 300 | 3×10¹⁷ | −0.206 | −337 | −726 | −728 | −672 | −388 | 1.02×10¹⁴ |
| 300 | 10¹⁸ | −0.174 | −596 | −629 | −625 | −623 | −605 | 3.29×10¹⁴ |
| 300 | 3×10¹⁸ | −0.146 | −540 | −535 | −530 | −533 | −543 | 9.84×10¹⁴ |
| 300 | 10¹⁹ | −0.115 | −440 | −431 | −426 | −429 | −442 | 3.26×10¹⁵ |
| 300 | 3×10¹⁹ | −0.086 | −344 | −335 | −330 | −333 | −347 | 9.67×10¹⁵ |
| 300 | 10²⁰ | −0.053 | −237 | −227 | −222 | −225 | −239 | 3.08×10¹⁶ |
| 300 | 3×10²⁰ | −0.020 | −129 | −118 | −115 | −117 | −134 | 7.93×10¹⁶ |
| 300 | 10²¹ | +0.038 | +56 | +68 | +70 | +70 | +29 | 1.04×10¹⁷ |
| 600 | 10¹⁷ | −0.307 | +527 | +72 | −322 | +510 | +551 | 2.45×10¹⁶ |
| 600 | 3×10¹⁷ | −0.305 | +530 | +58 | −331 | +512 | +554 | 2.36×10¹⁶ |
| 600 | 10¹⁸ | −0.299 | +539 | +5 | −357 | +516 | +564 | 2.10×10¹⁶ |
| 600 | 3×10¹⁸ | −0.281 | +564 | −131 | −401 | +519 | +590 | 1.54×10¹⁶ |
| 600 | 10¹⁹ | −0.238 | +603 | −321 | −401 | +406 | +630 | 8.18×10¹⁵ |
| 600 | 3×10¹⁹ | −0.184 | +486 | −313 | −328 | −7 | +512 | 7.31×10¹⁵ |
| 600 | 10²⁰ | −0.119 | +20 | −222 | −223 | −183 | +25 | 1.66×10¹⁶ |
| 600 | 3×10²⁰ | −0.054 | −88 | −116 | −115 | −111 | −100 | 4.12×10¹⁶ |
| 600 | 10²¹ | +0.060 | +68 | +72 | +73 | +73 | +22 | 5.25×10¹⁶ |
| 900 | 10¹⁷ | −0.317 | +367 | +94 | −196 | +358 | +381 | 1.49×10¹⁷ |
| 900 | 3×10¹⁷ | −0.317 | +367 | +92 | −196 | +358 | +382 | 1.49×10¹⁷ |
| 900 | 10¹⁸ | −0.315 | +368 | +88 | −199 | +359 | +383 | 1.46×10¹⁷ |
| 900 | 3×10¹⁸ | −0.311 | +373 | +76 | −208 | +363 | +388 | 1.39×10¹⁷ |
| 900 | 10¹⁹ | −0.297 | +387 | +28 | −231 | +373 | +402 | 1.17×10¹⁷ |
| 900 | 3×10¹⁹ | −0.261 | +422 | −86 | −255 | +388 | +439 | 7.71×10¹⁶ |
| 900 | 10²⁰ | −0.183 | +475 | −173 | −212 | +300 | +493 | 3.79×10¹⁶ |
| 900 | 3×10²⁰ | −0.087 | +380 | −107 | −113 | +49 | +390 | 3.55×10¹⁶ |
| 900 | 10²¹ | +0.083 | +177 | +73 | +73 | +91 | +106 | 3.59×10¹⁶ |

With four different tenths of the k-points left out of the fit, the mean S at 300 K and 10¹⁹ electrons per cm³ is −429.0, −429.0, −428.9 and −429.0.

### Limits

The error bar on a Seebeck coefficient from the bands alone is its largest change when a tenth of the k-points is left out of the fit. That covers the sampling alone, and not the functional or the model. Along [−1 2 0] and (0.00, 0.00, 1.00) the holes' mass is over 3, so their motion that way would be by hopping, and band transport's values along it aren't to be believed. U − J is 4 eV on Mn d, as fixed by matching half of HSE06's gap in this compound; 4 eV on Fe d, as fixed by matching half of HSE06's gap in this compound. In the run that relaxed it, with no Hubbard term, the cell was a metal. The moments were started opposed, as in the lowest of the calculated orders, with a net 11 μB, and the cell ended with 11.0. That state is kept at every temperature. That parts the two spins' edges by 1108 meV for holes and over 1.2 eV for electrons. Once heat disorders the moments both spins would count alike, which can double a band's effective density of states and add up to (k/e) ln 2 to the size of its Seebeck coefficient. Any open shell's filling is the one in which the run settled, and wasn't compared with others. Ordering F1-6 was tried too, and gave no values. Its bands have no gap, or almost none, in this calculation. No power factor is given. Moments that heat has disordered would scatter the carriers and change their bands, which this calculation leaves out. The electrons are so heavy that they may hop, and the Seebeck coefficient of a band then doesn't apply. The bands are taken as rigid, and as they are at 0 K. Whether the crystal can be doped so far, or survives these temperatures, isn't decided here.
